# Piezoelectricity, polarisation and second harmonics: Cs5K5Rb6Tl5Au6Cl18F9, polymorph F1

The nominal charges in Cs5K5Rb6Tl5Au6Cl18F9 are Cs +1, K +1, Rb +1, Tl +1, Au +1, Cl -1 and F -1.

Polymorph F1 of Cs5K5Rb6Tl5Au6Cl18F9 has several orderings, and each that is calculated stands for those nearest to it. At 300 K, ordering F1-176 (P1) stands for 93% of the polymorph. Orderings that stand for the other 7% weren't taken further.

## Strained cells

The point group 1 has no inversion centre, so a strain can polarise the crystal. The relaxed cell was strained in each of the six ways, in both senses, with the atoms held at their fractional places. Each cell gave its polarisation as a Berry phase, its stress and its forces, in r²SCAN+rVV10 in our DFT code, on a mesh of 3×3×3 k-points. Shears are engineering strains, and a positive stress is a tension. The phases are along the cell's three vectors, in cycles, and only their changes mean anything. For each cell our DFT code printed the axis, the mesh, and the electronic, ionic and total phases, and returned the stress in GPa, as xx, yy, zz, yz, xz and xy, and the forces in eV/Å:

```
strain xx +1%
b1 3×3×3 -0.99880486 252.62832588 251.62952102
b2 3×3×3 -0.64584457 257.85929326 257.21344869
b3 3×3×3 0.83542878 251.44914845 252.28457723
stress 0.4362 0.1839 0.2147 -0.0146 -0.0003 0.0365
Rb1 -0.01594 -0.00535 -0.00037
Rb2 0.00166 0.00326 -0.00683
Rb3 0.02583 0.00177 -0.01065
Rb4 0.00234 0.00317 0.00072
Rb5 0.00079 0.00334 -0.00317
Rb6 -0.01873 -0.00713 0.01040
Cs1 -0.00863 -0.00025 -0.01062
Cs2 -0.01552 -0.01103 0.01795
Cs3 0.02225 0.00754 0.00090
Cs4 -0.00764 0.00796 0.00479
Cs5 -0.01267 -0.00075 -0.00013
Cl1 -0.00839 0.00260 -0.00792
Cl2 0.06662 0.00495 -0.07160
Cl3 -0.00477 -0.01156 0.00858
Cl4 0.00615 -0.00080 0.01189
Cl5 0.03671 -0.00658 0.07425
Cl6 0.00860 0.00352 -0.00559
Cl7 -0.00218 -0.01514 -0.00469
Cl8 0.00512 -0.00405 0.00301
Cl9 -0.00019 -0.00248 0.00536
Cl10 -0.08373 -0.08003 0.05086
Cl11 -0.00219 -0.00103 -0.00386
Cl12 -0.05534 -0.01072 0.07967
Cl13 0.00120 -0.01470 0.00666
Cl14 0.08175 0.07919 -0.03771
Cl15 -0.01490 -0.00951 -0.04320
Cl16 0.15762 0.06609 0.08126
Cl17 -0.00786 -0.00785 -0.01175
Cl18 -0.17231 -0.06767 -0.07144
Au1 -0.00647 0.01923 0.00207
Au2 0.00851 0.00585 -0.00771
Au3 0.01309 0.00732 -0.00526
Au4 0.00910 -0.00272 -0.00212
Au5 -0.01665 0.01467 -0.02990
Au6 0.01275 -0.00690 -0.00355
F1 0.00353 0.01190 -0.01144
F2 0.00615 0.00218 0.00053
F3 -0.00370 0.00163 -0.01499
F4 0.01428 -0.00071 -0.00747
F5 -0.01096 0.01532 -0.01115
F6 -0.00962 -0.01358 0.00303
F7 -0.02343 -0.00679 0.01876
F8 -0.00628 0.00394 0.00022
F9 -0.02359 0.02264 -0.02781
Tl1 -0.01157 0.00482 -0.02327
Tl2 -0.02667 0.01971 0.00227
Tl3 -0.00930 -0.03066 0.01486
Tl4 0.08359 -0.02439 -0.00144
Tl5 -0.00089 0.02937 0.01521
K1 0.03893 -0.01482 0.00794
K2 -0.00068 0.00067 0.00579
K3 -0.01421 0.00309 -0.00125
K4 -0.00866 0.01717 0.00900
K5 -0.00291 -0.00568 0.00091

strain xx -1%
b1 3×3×3 0.99963677 252.62832588 253.62796265
b2 3×3×3 -0.64531804 257.85929326 257.21397522
b3 3×3×3 0.83705249 251.44914845 252.28620095
stress -0.4648 -0.1972 -0.2308 0.0171 -0.0017 -0.0385
Rb1 0.01611 0.00519 -0.00043
Rb2 0.00233 -0.00377 0.00794
Rb3 -0.02784 -0.00344 0.00998
Rb4 -0.00220 -0.00353 -0.00100
Rb5 0.00138 -0.00225 0.00149
Rb6 0.02083 0.00817 -0.01232
Cs1 0.00853 0.00078 0.01269
Cs2 0.01533 0.01125 -0.01908
Cs3 -0.02362 -0.00802 -0.00094
Cs4 0.01109 -0.00928 -0.00615
Cs5 0.01291 -0.00128 -0.00062
Cl1 0.00859 -0.00148 0.01032
Cl2 -0.06875 -0.00499 0.07533
Cl3 0.00414 0.01086 -0.00935
Cl4 -0.00750 0.00013 -0.01093
Cl5 -0.03819 0.00578 -0.07540
Cl6 -0.00906 -0.00335 0.00679
Cl7 0.00128 0.01671 0.00341
Cl8 -0.00524 0.00507 -0.00289
Cl9 -0.00149 0.00046 -0.00578
Cl10 0.08786 0.08614 -0.05401
Cl11 0.00189 0.00131 0.00445
Cl12 0.05751 0.00966 -0.08429
Cl13 -0.00200 0.01643 -0.00713
Cl14 -0.08458 -0.08323 0.04077
Cl15 0.01367 0.00883 0.04242
Cl16 -0.17465 -0.06716 -0.08419
Cl17 0.00529 0.00899 0.01071
Cl18 0.18575 0.07725 0.07855
Au1 0.00633 -0.01938 -0.00112
Au2 -0.00722 -0.00541 0.00820
Au3 -0.01302 -0.00761 0.00640
Au4 -0.01060 0.00139 0.00192
Au5 0.01759 -0.01359 0.03201
Au6 -0.01506 0.00503 0.00484
F1 -0.00276 -0.01161 0.01237
F2 -0.00733 -0.00514 0.00037
F3 0.00448 -0.00528 0.01780
F4 -0.01512 0.00286 0.00774
F5 0.01283 -0.01636 0.01247
F6 0.01123 0.01549 -0.00308
F7 0.02164 0.00760 -0.02050
F8 0.00834 -0.00310 0.00270
F9 0.02587 -0.02617 0.03133
Tl1 0.01447 -0.00726 0.01976
Tl2 0.02727 -0.01858 -0.00550
Tl3 0.01028 0.03003 -0.01765
Tl4 -0.08715 0.02773 -0.00150
Tl5 0.00085 -0.02998 -0.01497
K1 -0.04134 0.01533 -0.00778
K2 0.00021 0.00089 -0.00531
K3 0.01417 -0.00649 0.00064
K4 0.01232 -0.01865 -0.01072
K5 0.00236 0.00710 -0.00081

strain yy +1%
b1 3×3×3 0.99885992 252.62832588 253.62718580
b2 3×3×3 -0.64950116 257.85929326 257.20979210
b3 3×3×3 0.83557575 251.44914845 252.28472420
stress 0.1846 0.4983 0.1608 -0.0183 -0.0030 0.0304
Rb1 0.00587 -0.00080 0.00639
Rb2 0.01585 -0.01766 0.00936
Rb3 -0.00092 -0.00323 -0.00355
Rb4 0.00826 0.01527 0.00419
Rb5 -0.00571 0.02391 -0.01066
Rb6 -0.01340 -0.00607 0.00682
Cs1 0.00846 -0.01030 -0.01361
Cs2 -0.00482 -0.00349 0.01238
Cs3 0.01669 0.02191 -0.01500
Cs4 0.02337 -0.00137 0.00883
Cs5 -0.00605 0.00432 0.00540
Cl1 -0.00409 -0.01436 -0.00791
Cl2 0.00645 -0.00820 -0.01155
Cl3 0.00340 0.00083 0.00307
Cl4 0.00137 -0.00254 0.02771
Cl5 -0.00164 -0.00054 0.00759
Cl6 0.01327 0.26407 -0.00231
Cl7 -0.01720 -0.25221 0.00576
Cl8 -0.01224 0.00940 -0.00079
Cl9 -0.00965 -0.01263 -0.02151
Cl10 -0.07742 -0.07775 0.03887
Cl11 -0.00764 -0.02361 0.00033
Cl12 -0.01978 -0.01683 0.01232
Cl13 -0.03037 -0.01292 0.00777
Cl14 0.07830 0.08093 -0.03277
Cl15 0.01131 0.00145 -0.00781
Cl16 0.01245 0.00688 0.03187
Cl17 -0.00700 0.01594 -0.00745
Cl18 -0.03742 -0.02102 -0.01866
Au1 -0.00173 0.04092 -0.01312
Au2 0.00857 0.00716 -0.00156
Au3 0.00994 -0.00871 -0.00498
Au4 -0.00459 -0.01251 0.00273
Au5 -0.00228 0.00095 0.00398
Au6 0.00865 -0.01872 -0.00518
F1 0.01564 0.02289 0.00462
F2 -0.00249 -0.01725 0.02181
F3 0.00805 -0.07463 -0.02707
F4 0.00813 0.01008 -0.01710
F5 -0.00222 -0.02903 0.00383
F6 0.00089 -0.01751 0.01668
F7 -0.00888 0.01738 -0.00296
F8 -0.00492 0.01617 0.00312
F9 -0.00604 -0.00486 -0.00875
Tl1 -0.01444 0.03520 -0.05219
Tl2 -0.02504 0.10050 0.00504
Tl3 -0.00494 -0.07297 0.00696
Tl4 0.03866 -0.00779 -0.00137
Tl5 0.00626 0.05083 0.02167
K1 0.02599 -0.01031 -0.00070
K2 -0.00572 -0.00398 0.00599
K3 -0.00420 -0.00238 0.00464
K4 -0.00907 0.02833 0.00819
K5 0.01608 -0.00915 -0.00939

strain yy -1%
b1 3×3×3 -0.99796624 252.62832588 251.63035964
b2 3×3×3 -0.64149908 257.85929326 257.21779418
b3 3×3×3 0.83688279 251.44914845 252.28603124
stress -0.1966 -0.5471 -0.1703 0.0214 0.0036 -0.0340
Rb1 -0.00877 -0.00011 -0.00745
Rb2 -0.01562 0.02115 -0.01027
Rb3 0.00141 0.00251 0.00235
Rb4 -0.00924 -0.01784 -0.00504
Rb5 0.00858 -0.02606 0.00783
Rb6 0.01462 0.00624 -0.00836
Cs1 -0.00958 0.01224 0.01675
Cs2 0.00517 0.00127 -0.01282
Cs3 -0.01792 -0.02411 0.01518
Cs4 -0.02405 0.00212 -0.00920
Cs5 0.00631 -0.00702 -0.00775
Cl1 0.00498 0.01682 0.01008
Cl2 -0.00639 0.00869 0.01207
Cl3 -0.00401 -0.00199 -0.00287
Cl4 -0.00034 0.00235 -0.02723
Cl5 0.00084 -0.00151 -0.00606
Cl6 -0.01408 -0.29767 0.00274
Cl7 0.02097 0.28506 -0.00686
Cl8 0.01363 -0.00927 0.00072
Cl9 0.00969 0.01276 0.02255
Cl10 0.08141 0.08137 -0.04020
Cl11 0.00836 0.02645 -0.00035
Cl12 0.02226 0.01734 -0.01293
Cl13 0.03469 0.01510 -0.00776
Cl14 -0.08325 -0.08304 0.03589
Cl15 -0.01257 -0.00444 0.00775
Cl16 -0.01468 -0.00069 -0.02771
Cl17 0.00404 -0.01764 0.00652
Cl18 0.03610 0.02312 0.01898
Au1 0.00232 -0.04803 0.01561
Au2 -0.00731 -0.00787 0.00174
Au3 -0.01198 0.01078 0.00472
Au4 0.00498 0.01241 -0.00450
Au5 0.00250 0.00139 -0.00517
Au6 -0.01126 0.02520 0.00588
F1 -0.01812 -0.02421 -0.00635
F2 0.00382 0.01404 -0.02243
F3 -0.00935 0.08103 0.03195
F4 -0.00877 -0.00924 0.01852
F5 0.00372 0.03542 -0.00422
F6 -0.00040 0.01912 -0.01823
F7 0.00751 -0.02110 0.00465
F8 0.00657 -0.01720 -0.00066
F9 0.00430 0.00577 0.00825
Tl1 0.01606 -0.03925 0.05013
Tl2 0.02650 -0.10652 -0.00874
Tl3 0.00772 0.07425 -0.00751
Tl4 -0.04004 0.00755 -0.00101
Tl5 -0.00820 -0.05387 -0.02102
K1 -0.02785 0.00997 0.00177
K2 0.00626 0.00537 -0.00588
K3 0.00317 0.00220 -0.00557
K4 0.01240 -0.03027 -0.00865
K5 -0.01708 0.00988 0.01009

strain zz +1%
b1 3×3×3 -0.99868295 252.62832588 251.62964293
b2 3×3×3 -0.64345890 257.85929326 257.21583436
b3 3×3×3 0.83768039 251.44914845 252.28682884
stress 0.2148 0.1609 0.6021 -0.0311 -0.0069 -0.0021
Rb1 -0.00491 0.00182 -0.00205
Rb2 0.00769 -0.00814 0.03155
Rb3 0.00708 -0.00757 -0.00569
Rb4 -0.00781 0.00038 0.00403
Rb5 -0.00767 -0.00852 -0.03892
Rb6 0.00043 -0.00946 0.00021
Cs1 -0.00076 -0.00676 0.01014
Cs2 0.00014 -0.01583 0.02566
Cs3 0.00319 0.00623 -0.01069
Cs4 0.01697 0.01446 0.00357
Cs5 -0.00736 -0.01966 -0.02211
Cl1 0.00128 0.00299 0.00321
Cl2 0.08927 0.01710 -0.10545
Cl3 -0.00108 -0.01492 -0.01047
Cl4 0.03006 -0.04493 0.24938
Cl5 0.10267 -0.00638 0.14953
Cl6 -0.00156 0.00908 0.00318
Cl7 -0.00728 0.00277 -0.00433
Cl8 0.01269 -0.00518 -0.00049
Cl9 -0.03235 0.05256 -0.23736
Cl10 -0.02569 -0.02166 0.01597
Cl11 0.00482 0.00751 -0.00463
Cl12 -0.08645 -0.02189 0.12469
Cl13 0.01208 -0.00525 -0.01032
Cl14 0.01556 0.02553 -0.00356
Cl15 -0.10305 0.00298 -0.20443
Cl16 0.05159 0.02019 0.02352
Cl17 -0.00505 0.00300 -0.01120
Cl18 -0.03468 -0.01396 -0.00487
Au1 -0.00457 0.00905 -0.00433
Au2 0.00756 0.00699 -0.00170
Au3 0.00145 -0.00017 -0.00395
Au4 0.00232 -0.00165 -0.00268
Au5 0.00824 0.00197 0.03099
Au6 -0.01677 -0.00684 -0.00774
F1 0.01403 -0.00601 -0.01169
F2 0.01673 -0.05080 0.04407
F3 -0.00421 -0.01468 0.00208
F4 -0.01299 0.03451 -0.02139
F5 -0.00468 0.01810 0.00367
F6 0.02353 -0.01112 0.01951
F7 -0.02775 -0.01734 0.01113
F8 0.00039 0.00384 0.00971
F9 -0.00724 0.01337 -0.03607
Tl1 -0.01724 0.05298 -0.09746
Tl2 -0.03025 0.03552 -0.01532
Tl3 -0.00271 -0.05348 0.04454
Tl4 0.04736 -0.00335 -0.03186
Tl5 -0.01376 0.02908 0.03984
K1 0.00240 -0.00894 0.01664
K2 -0.00552 0.00185 0.01665
K3 -0.00669 0.00508 0.02350
K4 0.01501 0.00601 -0.00299
K5 -0.01444 -0.00045 0.00676

strain zz -1%
b1 3×3×3 0.99958252 252.62832588 253.62790840
b2 3×3×3 -0.64772799 257.85929326 257.21156527
b3 3×3×3 0.83465567 251.44914845 252.28380413
stress -0.2308 -0.1703 -0.6582 0.0350 0.0092 0.0040
Rb1 0.00303 -0.00158 0.00217
Rb2 -0.00584 0.00806 -0.03499
Rb3 -0.00658 0.00766 0.00441
Rb4 0.00830 -0.00125 -0.00511
Rb5 0.01077 0.01173 0.04056
Rb6 -0.00104 0.01118 -0.00167
Cs1 0.00095 0.00771 -0.01044
Cs2 -0.00074 0.01537 -0.02713
Cs3 -0.00325 -0.00635 0.01090
Cs4 -0.01791 -0.01604 -0.00325
Cs5 0.00667 0.01961 0.02281
Cl1 0.00072 -0.00220 -0.00333
Cl2 -0.09651 -0.01887 0.11186
Cl3 0.00078 0.01513 0.01277
Cl4 -0.03286 0.05063 -0.27791
Cl5 -0.11440 0.00573 -0.15792
Cl6 0.00300 -0.00987 -0.00387
Cl7 0.00751 -0.00344 0.00444
Cl8 -0.01345 0.00656 0.00092
Cl9 0.03467 -0.06184 0.26609
Cl10 0.02665 0.02256 -0.01506
Cl11 -0.00581 -0.00759 0.00544
Cl12 0.09529 0.02217 -0.13350
Cl13 -0.01313 0.00616 0.01257
Cl14 -0.01553 -0.02537 0.00421
Cl15 0.11512 -0.00536 0.22391
Cl16 -0.05646 -0.01569 -0.01822
Cl17 0.00284 -0.00351 0.00987
Cl18 0.03377 0.01569 0.00360
Au1 0.00435 -0.00905 0.00607
Au2 -0.00676 -0.00559 0.00289
Au3 -0.00090 0.00041 0.00456
Au4 -0.00257 0.00062 0.00181
Au5 -0.00939 -0.00019 -0.03818
Au6 0.01584 0.00693 0.00865
F1 -0.01602 0.01005 0.01247
F2 -0.01727 0.05330 -0.04714
F3 0.00452 0.01049 -0.00535
F4 0.01472 -0.03808 0.02382
F5 0.00605 -0.02009 -0.00553
F6 -0.02620 0.01459 -0.01939
F7 0.02922 0.01927 -0.01053
F8 0.00014 -0.00312 -0.00870
F9 0.00668 -0.01461 0.03887
Tl1 0.01918 -0.05965 0.09788
Tl2 0.03068 -0.03593 0.01619
Tl3 0.00351 0.05559 -0.04918
Tl4 -0.05004 0.00435 0.03250
Tl5 0.01537 -0.03093 -0.04064
K1 -0.00158 0.00835 -0.01818
K2 0.00621 -0.00095 -0.01597
K3 0.00625 -0.00822 -0.02672
K4 -0.01433 -0.00627 0.00327
K5 0.01584 0.00178 -0.00761

strain yz +2%
b1 3×3×3 -0.99953460 252.62832588 251.62879128
b2 3×3×3 -0.64538477 257.85929326 257.21390849
b3 3×3×3 0.83748022 251.44914845 252.28662868
stress -0.0349 -0.0451 -0.0732 0.2311 -0.0043 -0.0065
Rb1 0.01944 0.01017 -0.00062
Rb2 0.00807 0.01368 -0.00617
Rb3 0.01534 -0.00262 -0.00917
Rb4 -0.00814 0.00581 0.00041
Rb5 0.00803 -0.00406 -0.02863
Rb6 0.01329 0.01037 -0.00676
Cs1 0.00365 -0.02297 -0.01016
Cs2 0.01278 0.01977 -0.02233
Cs3 -0.01287 -0.02458 -0.00466
Cs4 0.00304 0.01375 0.02011
Cs5 0.00851 0.01980 -0.04077
Cl1 -0.01092 -0.02466 0.00137
Cl2 -0.04927 -0.00766 0.03820
Cl3 -0.00226 0.00392 -0.01302
Cl4 -0.00765 0.02048 -0.08596
Cl5 -0.02209 0.00172 -0.01403
Cl6 0.00658 -0.00366 -0.00173
Cl7 0.00274 0.01077 0.02297
Cl8 -0.00798 -0.00393 -0.01128
Cl9 0.00507 -0.01694 0.11711
Cl10 0.07729 0.06921 -0.04066
Cl11 0.01027 0.00444 0.00615
Cl12 0.02893 0.00404 -0.03848
Cl13 -0.00612 0.00706 -0.01322
Cl14 -0.09101 -0.08226 0.04423
Cl15 -0.00546 -0.00444 0.00579
Cl16 0.05291 0.04469 0.03288
Cl17 0.00365 -0.00725 0.00837
Cl18 -0.06274 -0.02195 -0.02559
Au1 0.00861 -0.01786 -0.00071
Au2 0.00080 0.00144 -0.02719
Au3 0.00359 0.01297 0.00051
Au4 0.00600 0.00721 -0.00768
Au5 0.01218 0.01908 0.01345
Au6 0.00677 -0.01066 0.01089
F1 0.03992 0.02299 -0.01453
F2 -0.01460 0.03772 -0.08928
F3 0.00675 -0.05981 0.00002
F4 -0.00189 -0.03055 0.06559
F5 -0.00822 0.00279 0.04148
F6 -0.02006 0.03953 -0.03907
F7 -0.01269 -0.01361 -0.02319
F8 0.00164 0.00232 0.00790
F9 0.01581 -0.00005 0.01249
Tl1 0.02606 -0.09191 0.09915
Tl2 0.00746 -0.00674 0.06800
Tl3 -0.01443 0.00221 -0.07951
Tl4 -0.02332 0.00288 -0.01010
Tl5 -0.01699 0.03501 0.04431
K1 -0.00524 -0.00469 -0.00237
K2 -0.00171 0.01448 0.00128
K3 0.00901 0.00711 0.00109
K4 -0.00963 0.00687 -0.00753
K5 -0.00892 -0.01146 0.01064

strain yz -2%
b1 3×3×3 -0.99971279 252.62832588 251.62861309
b2 3×3×3 -0.64592851 257.85929326 257.21336475
b3 3×3×3 0.83473889 251.44914845 252.28388735
stress 0.0285 0.0343 0.0589 -0.2297 0.0044 0.0079
Rb1 -0.01952 -0.01190 0.00033
Rb2 -0.00621 -0.01189 0.00590
Rb3 -0.01701 0.00233 0.01034
Rb4 0.00706 -0.00645 -0.00073
Rb5 -0.00624 0.00661 0.02671
Rb6 -0.01155 -0.01030 0.00583
Cs1 -0.00260 0.02473 0.01188
Cs2 -0.01169 -0.01926 0.02038
Cs3 0.01136 0.02576 0.00976
Cs4 -0.00195 -0.01532 -0.02423
Cs5 -0.00875 -0.02000 0.04088
Cl1 0.00995 0.02618 0.00008
Cl2 0.04863 0.00886 -0.03827
Cl3 0.00044 -0.00484 0.01315
Cl4 0.00762 -0.02302 0.08619
Cl5 0.02348 -0.00409 0.01672
Cl6 -0.00551 0.00648 0.00130
Cl7 -0.00411 -0.01487 -0.02644
Cl8 0.00866 0.00329 0.01230
Cl9 -0.00602 0.01551 -0.11366
Cl10 -0.07196 -0.06503 0.04008
Cl11 -0.00989 -0.00434 -0.00632
Cl12 -0.02686 -0.00658 0.03747
Cl13 0.00615 -0.00568 0.01366
Cl14 0.08612 0.07925 -0.04275
Cl15 0.00333 0.00402 -0.00958
Cl16 -0.05803 -0.03981 -0.02939
Cl17 -0.00522 0.00650 -0.01056
Cl18 0.06300 0.02406 0.02536
Au1 -0.00866 0.01850 0.00279
Au2 0.00082 -0.00017 0.02493
Au3 -0.00252 -0.01291 0.00009
Au4 -0.00644 -0.00745 0.00709
Au5 -0.01069 -0.01618 -0.01417
Au6 -0.00765 0.01030 -0.00948
F1 -0.04495 -0.02443 0.01452
F2 0.01225 -0.03159 0.07939
F3 -0.00709 0.06202 0.00165
F4 0.00277 0.02606 -0.05979
F5 0.00891 -0.00516 -0.04335
F6 0.01889 -0.03483 0.03153
F7 0.01060 0.01243 0.02583
F8 -0.00127 -0.00040 -0.00592
F9 -0.01553 -0.00082 -0.01090
Tl1 -0.02162 0.08052 -0.09069
Tl2 -0.00579 -0.00009 -0.06430
Tl3 0.01764 0.00530 0.07477
Tl4 0.02145 -0.00182 0.00715
Tl5 0.02034 -0.03573 -0.04626
K1 0.00375 0.00609 0.00407
K2 0.00233 -0.01343 -0.00076
K3 -0.00945 -0.01089 -0.00280
K4 0.01061 -0.00896 0.00742
K5 0.00860 0.01347 -0.00925

strain xz +2%
b1 3×3×3 0.99933694 252.62832588 253.62766282
b2 3×3×3 -0.64666499 257.85929326 257.21262827
b3 3×3×3 0.83635379 251.44914845 252.28550224
stress -0.0131 -0.0114 -0.0361 -0.0025 0.3600 -0.0335
Rb1 0.00405 0.01858 0.00251
Rb2 -0.01684 0.01820 0.00773
Rb3 -0.01693 0.02493 0.00223
Rb4 -0.00033 -0.00786 -0.01624
Rb5 -0.00018 0.00682 -0.01309
Rb6 0.02578 0.01337 0.00016
Cs1 -0.01682 -0.00142 -0.00322
Cs2 0.02335 0.00670 0.00128
Cs3 0.00380 -0.01462 -0.00390
Cs4 0.01165 0.00119 0.01782
Cs5 0.00042 -0.00069 0.00112
Cl1 -0.03147 -0.00403 -0.00859
Cl2 -0.14813 -0.04612 0.18901
Cl3 0.01354 -0.00894 -0.00090
Cl4 -0.00524 -0.01153 0.05055
Cl5 0.12158 -0.02124 0.20822
Cl6 -0.01557 0.01572 -0.00237
Cl7 -0.00618 0.00369 -0.01147
Cl8 0.01373 -0.01304 0.01538
Cl9 0.01512 0.00681 -0.06686
Cl10 0.09586 0.07653 -0.03876
Cl11 -0.00386 0.01393 0.01195
Cl12 0.15770 0.03808 -0.18932
Cl13 0.01374 0.00094 0.03147
Cl14 -0.07470 -0.08286 0.02505
Cl15 -0.07540 -0.00302 -0.19770
Cl16 0.12876 0.06173 0.07575
Cl17 -0.01797 -0.00462 0.00229
Cl18 -0.13087 -0.05289 -0.05968
Au1 0.00767 0.00130 -0.00273
Au2 0.00592 -0.00218 0.00672
Au3 -0.00536 -0.00652 -0.00150
Au4 -0.00584 -0.00908 0.00354
Au5 -0.03541 0.00616 -0.00479
Au6 -0.01434 -0.00054 -0.00900
F1 -0.02113 0.03432 0.01653
F2 -0.01371 -0.01363 0.02574
F3 -0.03054 0.00091 -0.00829
F4 -0.01161 -0.01544 -0.01948
F5 -0.02242 -0.00790 -0.01221
F6 -0.00422 -0.02611 0.05601
F7 0.05518 -0.00972 -0.05406
F8 0.00981 0.00653 -0.00390
F9 -0.06100 0.03062 -0.00319
Tl1 -0.00943 0.01864 -0.02255
Tl2 0.00820 0.01448 -0.04061
Tl3 0.01651 0.00386 0.00094
Tl4 0.00186 -0.02601 0.08065
Tl5 0.02126 -0.01476 -0.02171
K1 0.01245 -0.00623 -0.00799
K2 0.00235 -0.00071 -0.01249
K3 -0.00596 -0.00105 -0.00865
K4 0.02380 -0.00595 0.03554
K5 0.00737 -0.00531 -0.02292

strain xz -2%
b1 3×3×3 -0.99849696 252.62832588 251.62982892
b2 3×3×3 -0.64458341 257.85929326 257.21470985
b3 3×3×3 0.83599593 251.44914845 252.28514438
stress -0.0157 0.0016 -0.0037 0.0062 -0.3547 0.0320
Rb1 -0.00180 -0.01790 -0.00316
Rb2 0.01671 -0.01636 -0.00589
Rb3 0.01360 -0.02572 0.00112
Rb4 0.00109 0.00800 0.01603
Rb5 0.00266 -0.00552 0.00857
Rb6 -0.02319 -0.01023 -0.00353
Cs1 0.01646 0.00171 0.00354
Cs2 -0.02211 -0.00447 -0.00080
Cs3 -0.00436 0.01331 0.00474
Cs4 -0.00740 -0.00240 -0.01791
Cs5 0.00129 0.00019 -0.00151
Cl1 0.03065 0.00448 0.01136
Cl2 0.12971 0.04247 -0.16525
Cl3 -0.01388 0.00944 -0.00124
Cl4 0.00560 0.01005 -0.04766
Cl5 -0.13248 0.02141 -0.23165
Cl6 0.01444 -0.01799 0.00071
Cl7 0.00795 -0.00315 0.01162
Cl8 -0.01505 0.01467 -0.01717
Cl9 -0.01540 -0.00930 0.06365
Cl10 -0.09235 -0.07023 0.03684
Cl11 0.00380 -0.01550 -0.01148
Cl12 -0.14023 -0.03477 0.16261
Cl13 -0.01684 0.00121 -0.03110
Cl14 0.06978 0.07819 -0.02361
Cl15 0.08077 0.00090 0.21451
Cl16 -0.14684 -0.06276 -0.07269
Cl17 0.01612 0.00446 -0.00143
Cl18 0.14010 0.05927 0.06102
Au1 -0.00633 -0.00055 0.00343
Au2 -0.00376 0.00322 -0.00782
Au3 0.00798 0.00800 0.00331
Au4 0.00416 0.00880 -0.00422
Au5 0.03869 -0.00585 0.01037
Au6 0.01681 -0.00050 0.01283
F1 0.01916 -0.03083 -0.01454
F2 0.01323 0.01134 -0.02362
F3 0.03080 -0.00654 0.01403
F4 0.01288 0.01392 0.01650
F5 0.02358 0.00465 0.01312
F6 0.00711 0.02999 -0.05520
F7 -0.05052 0.01103 0.04746
F8 -0.01018 -0.00511 0.00732
F9 0.06258 -0.03444 0.00990
Tl1 0.00940 -0.02234 0.01942
Tl2 -0.00880 -0.01370 0.03794
Tl3 -0.01444 -0.00429 -0.00271
Tl4 -0.01432 0.02944 -0.07618
Tl5 -0.01920 0.01171 0.01929
K1 -0.01405 0.00774 0.00760
K2 -0.00036 0.00127 0.01243
K3 0.00560 -0.00251 0.00429
K4 -0.02341 0.00515 -0.03768
K5 -0.00539 0.00698 0.02247

strain xy +2%
b1 3×3×3 -0.99893800 252.62832588 251.62938788
b2 3×3×3 -0.64734173 257.85929326 257.21195153
b3 3×3×3 0.83625205 251.44914845 252.28540050
stress 0.0626 0.0509 -0.0112 -0.0045 -0.0327 0.2894
Rb1 -0.00052 0.02055 0.01734
Rb2 0.01714 0.02650 0.01068
Rb3 0.00611 -0.01136 0.02028
Rb4 -0.00265 0.02155 -0.00312
Rb5 0.00203 -0.00951 0.00613
Rb6 -0.00887 -0.01498 0.01234
Cs1 0.01036 0.02977 0.00604
Cs2 -0.01199 -0.01412 0.00235
Cs3 0.00488 0.02211 -0.01095
Cs4 0.01097 0.03758 0.00038
Cs5 0.00966 -0.01421 0.00439
Cl1 0.00686 -0.02019 -0.00302
Cl2 0.00952 0.00491 -0.04663
Cl3 -0.01372 0.00240 -0.00693
Cl4 0.00669 -0.01688 -0.00212
Cl5 -0.01542 -0.00378 -0.02569
Cl6 -0.01012 0.01816 0.00724
Cl7 -0.02359 -0.04789 0.00110
Cl8 -0.01730 -0.02675 -0.00805
Cl9 -0.00446 -0.01772 0.01042
Cl10 -0.15246 -0.13834 0.06827
Cl11 -0.00297 -0.01996 0.00961
Cl12 -0.01777 -0.01807 0.02422
Cl13 -0.02662 -0.05650 -0.00849
Cl14 0.14879 0.15013 -0.08063
Cl15 -0.02097 0.02717 -0.00221
Cl16 0.10558 0.00310 0.05438
Cl17 -0.01298 0.00143 0.00393
Cl18 -0.14327 -0.04635 -0.06430
Au1 0.00818 -0.00284 0.01240
Au2 -0.00028 0.01177 -0.01240
Au3 0.01969 0.03456 0.00168
Au4 -0.01354 -0.00251 0.00335
Au5 0.02737 -0.00641 0.00884
Au6 0.03899 0.01479 0.01866
F1 0.01614 0.02168 0.02911
F2 0.01214 -0.00468 -0.01612
F3 0.02812 -0.00121 0.00325
F4 -0.00796 0.02711 -0.00645
F5 0.02754 -0.01251 -0.00287
F6 -0.01325 -0.00032 -0.02177
F7 -0.01524 0.00000 -0.01002
F8 -0.00479 0.00327 0.00875
F9 0.04076 0.01156 0.02671
Tl1 0.01212 -0.03019 0.01987
Tl2 0.01314 -0.03254 0.00840
Tl3 -0.02510 -0.01699 -0.01083
Tl4 -0.05564 0.04565 -0.02679
Tl5 0.03898 0.01546 -0.01003
K1 -0.03168 0.04365 -0.00551
K2 0.00206 -0.00979 -0.00511
K3 0.01436 -0.00503 0.00330
K4 0.02953 -0.02104 -0.00945
K5 -0.01454 0.02786 -0.00392

strain xy -2%
b1 3×3×3 -1.00004088 252.62832588 251.62828501
b2 3×3×3 -0.64380666 257.85929326 257.21548660
b3 3×3×3 0.83622748 251.44914845 252.28537594
stress -0.0875 -0.0777 0.0009 0.0099 0.0328 -0.2925
Rb1 0.00071 -0.01872 -0.01636
Rb2 -0.01814 -0.03012 -0.01017
Rb3 -0.00600 0.01199 -0.02172
Rb4 0.00069 -0.02577 0.00136
Rb5 0.00088 0.01319 -0.00889
Rb6 0.01077 0.01521 -0.01417
Cs1 -0.01045 -0.02798 -0.00108
Cs2 0.01383 0.01247 -0.00401
Cs3 -0.00947 -0.02274 0.01092
Cs4 -0.01265 -0.03825 0.00024
Cs5 -0.00941 0.01127 -0.00593
Cl1 -0.00151 0.02142 0.00470
Cl2 -0.01025 -0.00267 0.04627
Cl3 0.01194 -0.00460 0.00620
Cl4 -0.00494 0.01767 0.00368
Cl5 0.01581 0.00340 0.02639
Cl6 0.01249 -0.01589 -0.00707
Cl7 0.01965 0.04770 -0.00151
Cl8 0.01992 0.02409 0.00722
Cl9 0.00121 0.01957 -0.00955
Cl10 0.16997 0.15534 -0.07837
Cl11 0.00347 0.02495 -0.00897
Cl12 0.01954 0.01703 -0.02500
Cl13 0.02998 0.05972 0.00784
Cl14 -0.16520 -0.16736 0.09197
Cl15 0.01923 -0.02681 0.00033
Cl16 -0.11332 0.00263 -0.05334
Cl17 0.01322 -0.00062 -0.00450
Cl18 0.15198 0.04993 0.06907
Au1 -0.00839 0.00261 -0.01052
Au2 0.00194 -0.01201 0.01238
Au3 -0.01901 -0.03640 -0.00127
Au4 0.01239 0.00349 -0.00462
Au5 -0.02582 0.00883 -0.00998
Au6 -0.04435 -0.01629 -0.01873
F1 -0.01751 -0.02281 -0.02994
F2 -0.01024 -0.00058 0.01739
F3 -0.02669 -0.00075 -0.00032
F4 0.00460 -0.02265 0.00748
F5 -0.02724 0.01203 0.00369
F6 0.01501 0.00113 0.01897
F7 0.01111 0.00174 0.00927
F8 0.00569 -0.00172 -0.00632
F9 -0.03736 -0.01427 -0.02385
Tl1 -0.01081 0.02581 -0.02362
Tl2 -0.01467 0.03291 -0.00712
Tl3 0.02583 0.01791 0.00982
Tl4 0.05003 -0.04473 0.02108
Tl5 -0.03975 -0.02131 0.01071
K1 0.02716 -0.04255 0.00673
K2 -0.00097 0.01207 0.00477
K3 -0.01243 -0.00041 -0.00236
K4 -0.02416 0.01825 0.00658
K5 0.01173 -0.02633 0.00423
```

A change of one cycle is a polarisation of one electron's charge times that vector over the volume. For the strain yy the phases change by -0.00317, -0.00800, -0.00131 over 2%. Multiplying by the unstrained vectors, dividing by 1548.40 Å³ and by the strain, and taking 1 e/Å² as 16.022 C/m² gives -0.016, -0.048, -0.007 C/m² along x, y and z. Here and below a 3×6 matrix has the polarisation along x, y and z as rows and the strains xx, yy, zz, yz, xz and xy as columns. With the atoms held, and averaged over the symmetry, the piezoelectric tensor e in C/m² is:

```
 0.013  -0.016   0.003  -0.003  -0.007   0.003
 0.001  -0.048   0.019  -0.002  -0.007  -0.012
-0.009  -0.007   0.017   0.008   0.001   0.000
```

Real atoms don't stay put. The strain's forces on them, Λ, shift them by Φ⁻¹Λ, where Φ is the force constants, and the Born charges turn those shifts into a polarisation. The shifts, in Å for a strain of 1, are the following for one atom of each site, along x, y and z:

| Site | xx | yy | zz | yz | xz | xy |
| --- | --- | --- | --- | --- | --- | --- |
| Rb1 | 0.73 -1.48 1.31 | 1.49 -0.10 2.14 | -0.04 0.00 -0.17 | 0.13 0.33 0.28 | 0.16 0.21 0.30 | -0.20 -0.06 0.69 |
| Rb2 | -0.79 0.58 -1.61 | 1.75 1.14 2.12 | 0.85 -0.60 2.50 | 0.43 1.04 0.19 | -0.62 0.25 1.12 | 0.85 1.66 -0.22 |
| Rb3 | 0.77 -2.71 1.05 | -0.67 -0.92 -0.02 | -0.41 -2.35 1.13 | 0.45 0.93 -0.37 | -1.22 -0.48 0.37 | -0.82 -1.93 0.29 |
| Rb4 | 0.51 -0.71 0.48 | 1.39 3.77 1.08 | 0.38 -0.23 1.02 | -0.26 0.60 -0.06 | -0.59 -1.04 -0.02 | 0.20 0.72 0.13 |
| Rb5 | 0.23 0.84 -0.41 | -1.42 0.34 -0.19 | -0.41 -0.22 -2.95 | 0.56 0.21 -0.22 | -0.33 0.15 -0.98 | 0.88 -0.93 -0.46 |
| Rb6 | -0.37 -0.60 -0.79 | 1.03 -0.46 0.42 | 0.99 -0.05 -0.19 | 0.10 -0.53 -0.19 | 0.52 0.36 -0.74 | -0.69 -1.17 -0.40 |
| Cs1 | 2.44 2.13 -0.92 | 0.97 -2.52 -2.02 | 1.38 1.35 1.63 | -0.73 -1.77 -0.94 | 0.28 0.09 -0.33 | 0.85 1.90 1.09 |
| Cs2 | -2.00 -1.70 1.15 | -0.49 -0.14 -0.18 | 0.26 -0.55 1.73 | 0.58 1.14 -0.62 | 0.97 0.20 0.08 | -0.32 -0.61 -0.35 |
| Cs3 | 3.77 -2.02 0.93 | 0.47 0.65 -0.93 | -0.14 -1.13 0.56 | -0.33 0.39 0.29 | 0.30 -0.61 -0.19 | -0.29 0.55 -0.80 |
| Cs4 | -2.15 0.57 -0.49 | 1.75 1.94 0.91 | 0.72 0.06 0.02 | -0.04 1.93 0.39 | 0.17 0.56 0.84 | 0.41 1.41 0.39 |
| Cs5 | -1.77 0.44 -0.94 | 0.16 -0.65 -0.78 | -1.13 0.04 -2.69 | 0.20 -0.23 -0.83 | -0.64 -0.61 0.00 | -0.53 -0.68 -0.54 |
| Cl1 | -1.02 0.35 -1.26 | -0.13 -2.14 -0.81 | -0.03 0.24 -0.02 | -0.24 -1.20 -0.37 | -1.03 -0.49 -1.08 | -0.39 -0.48 -0.28 |
| Cl2 | 0.33 0.47 0.40 | -1.20 -0.62 -1.19 | 0.18 1.57 1.12 | -1.12 -1.65 -0.56 | 0.59 -1.80 -0.27 | -0.01 -1.12 -0.02 |
| Cl3 | 0.48 -1.53 -0.21 | 1.87 2.10 1.83 | -0.01 -0.99 0.65 | -0.17 0.19 -0.19 | 0.57 -0.17 0.84 | -0.50 0.31 -0.36 |
| Cl4 | 1.63 -1.45 0.43 | -1.94 4.09 2.92 | 2.43 -1.52 3.46 | -1.10 0.63 -0.34 | -1.65 -0.40 0.48 | 2.07 -2.05 -0.40 |
| Cl5 | -0.17 -0.44 1.41 | -0.50 1.36 0.58 | 1.11 0.96 0.99 | -0.25 1.22 -0.15 | -0.31 0.64 1.09 | 0.53 -0.44 0.09 |
| Cl6 | -0.09 -0.68 0.58 | 1.03 1.55 1.10 | -0.31 0.28 -0.24 | 0.07 1.78 0.18 | -0.53 1.71 0.19 | -0.30 0.00 0.62 |
| Cl7 | -0.38 -0.68 -0.28 | 0.54 -2.75 1.46 | 0.33 0.20 -0.30 | 0.65 1.81 0.40 | -0.02 1.62 -1.74 | 0.07 -0.29 -0.41 |
| Cl8 | -0.88 -3.21 1.72 | -0.90 -0.36 -0.22 | 0.13 -0.96 1.13 | 0.15 0.51 -0.74 | -0.14 -0.30 0.55 | -1.51 -1.31 0.03 |
| Cl9 | 0.21 -0.38 0.76 | 1.19 -1.25 1.22 | -0.66 0.55 -0.28 | 0.33 0.48 0.42 | 1.16 -0.35 -0.23 | -0.54 -0.30 0.21 |
| Cl10 | 0.41 -2.28 1.72 | -2.19 -3.49 1.84 | -1.67 -2.73 1.07 | -0.10 -0.37 0.45 | 1.06 0.98 -0.07 | -1.73 -1.87 0.43 |
| Cl11 | 0.02 -0.55 -1.34 | -0.35 -2.29 -1.26 | 0.81 0.08 0.46 | 0.44 0.40 0.18 | 0.20 0.55 0.14 | -0.50 -1.01 0.64 |
| Cl12 | -0.15 -0.83 1.93 | 0.85 -0.06 0.93 | -1.00 -0.81 3.13 | 0.25 -0.19 0.19 | 1.07 0.62 -2.02 | 0.46 -0.64 0.86 |
| Cl13 | -0.90 1.33 0.04 | -1.64 1.54 0.23 | -0.07 -0.52 -0.49 | -0.02 1.99 -0.12 | 0.82 0.86 1.55 | -0.89 -0.73 -0.57 |
| Cl14 | 0.28 0.20 -0.37 | -1.81 -1.88 -0.38 | -2.38 -1.78 -0.34 | -1.82 -0.29 0.04 | 0.20 -0.42 -1.70 | -0.61 -0.64 -0.86 |
| Cl15 | 2.15 -0.14 -0.76 | 2.88 -1.33 -1.39 | -0.93 -0.13 -1.67 | -0.19 0.16 -0.06 | 0.88 -0.54 -1.57 | -0.50 0.66 0.67 |
| Cl16 | 2.47 3.06 0.39 | -3.01 -1.52 0.51 | 2.04 1.35 -3.04 | -0.11 -1.32 0.03 | 0.63 0.34 0.65 | 1.57 0.18 -0.11 |
| Cl17 | -0.31 -0.62 -0.76 | -0.28 2.20 -1.56 | -0.47 0.69 -1.09 | 1.16 0.25 0.14 | -0.69 0.27 0.83 | 0.91 0.20 0.63 |
| Cl18 | 0.61 -1.60 0.02 | -2.96 -0.45 -1.69 | 0.46 -0.67 0.70 | -1.32 0.25 -0.11 | -0.32 -1.15 0.19 | 0.36 -0.52 0.05 |
| Au1 | 0.01 0.33 1.20 | -0.18 0.89 -0.04 | -0.46 0.42 2.09 | -0.25 -1.09 -0.07 | 0.67 -0.29 -1.22 | 0.49 -0.76 0.68 |
| Au2 | 1.27 -0.92 0.54 | -0.39 2.34 2.37 | 0.75 -0.48 1.53 | -0.40 0.25 -0.06 | -0.14 -0.33 0.17 | 0.82 -1.01 -0.12 |
| Au3 | 0.14 -0.71 0.04 | 1.14 -0.63 1.32 | 0.14 0.20 -0.35 | 0.42 1.83 0.43 | -0.44 1.63 -0.90 | 0.55 -0.11 0.21 |
| Au4 | 0.68 -1.31 0.52 | -1.72 -3.14 0.44 | -1.75 -2.53 0.11 | -0.89 -0.40 0.14 | 0.57 0.31 -0.70 | -1.22 -1.23 -0.30 |
| Au5 | 0.20 0.72 0.51 | 0.94 -0.87 -0.50 | 0.45 0.02 -0.39 | -0.19 0.87 -0.06 | -0.05 -0.04 -0.28 | 0.48 0.00 0.25 |
| Au6 | 1.57 0.72 -0.07 | -2.62 -1.29 -1.02 | 0.87 0.57 -1.13 | -0.65 -0.83 0.15 | 0.00 -0.24 0.41 | 1.00 -0.32 0.21 |
| F1 | -1.02 1.05 0.01 | -0.06 1.23 0.23 | 0.72 -1.33 2.07 | 0.90 1.02 0.15 | -0.04 0.94 -0.20 | 0.86 0.70 0.43 |
| F2 | -0.89 1.99 -0.74 | -0.44 -0.17 -2.11 | -0.98 0.64 -3.78 | 0.67 -2.47 -0.42 | -1.25 0.19 1.80 | -0.40 0.84 -0.15 |
| F3 | 0.98 0.75 -0.54 | 0.68 -0.59 -0.25 | 0.27 0.46 -1.48 | 0.57 -1.77 0.55 | -0.23 -0.01 -1.01 | 0.13 -1.20 -0.61 |
| F4 | 0.72 -0.65 0.18 | -0.21 0.28 -0.36 | -0.40 0.05 0.72 | 0.02 -0.40 0.56 | -0.54 -0.89 0.03 | -0.12 0.86 -0.49 |
| F5 | -5.08 1.21 -1.77 | -0.57 -1.25 -0.83 | -1.53 0.25 -0.94 | 0.63 0.38 0.09 | -0.50 0.00 -0.65 | 1.09 -1.15 -0.32 |
| F6 | -0.84 -2.19 0.19 | 0.00 -1.03 -0.23 | 0.20 -0.05 -0.42 | 0.52 0.50 0.05 | -1.67 -0.74 -0.06 | -1.54 -1.16 -0.46 |
| F7 | -0.72 0.51 -0.92 | 2.03 2.19 1.05 | -1.08 -1.51 -0.56 | -0.24 0.49 0.16 | 1.09 0.01 0.20 | -0.61 1.65 -0.12 |
| F8 | -2.30 0.92 -0.94 | -0.57 0.57 -1.10 | -0.72 0.64 0.16 | -0.04 -0.16 -0.15 | 0.37 -0.37 0.52 | -0.43 0.75 -0.19 |
| F9 | 2.29 3.03 -0.66 | 0.55 -1.97 -1.03 | 1.17 2.68 -1.05 | -0.46 -1.86 -0.17 | -0.42 0.33 0.70 | 0.84 4.04 1.03 |
| Tl1 | -0.46 2.16 -0.77 | -0.37 2.58 -0.97 | 3.09 4.08 -3.79 | -0.90 -3.48 0.26 | -1.08 -0.33 1.12 | 1.79 0.83 -0.31 |
| Tl2 | -1.05 -0.23 1.55 | 0.89 1.36 0.20 | -0.02 0.43 -1.07 | 0.45 -1.04 0.37 | 0.04 0.03 -1.40 | -0.03 -1.24 -0.77 |
| Tl3 | -1.95 0.35 0.85 | -0.12 -0.21 0.01 | -0.46 -0.81 1.49 | 0.54 0.42 -0.12 | 0.63 -0.22 0.46 | -1.46 1.02 -0.10 |
| Tl4 | 2.22 0.80 0.28 | 1.76 0.13 0.21 | 0.37 0.04 -0.88 | -0.41 -0.81 -0.05 | 0.18 -0.63 0.89 | -0.08 3.43 0.30 |
| Tl5 | -0.37 1.84 0.18 | -0.02 2.23 -0.07 | -0.75 0.13 1.53 | 0.59 1.56 0.62 | 1.25 0.32 0.26 | 0.79 0.10 0.14 |
| K1 | 1.57 -0.76 0.08 | 0.91 -1.05 -0.80 | -0.03 0.25 -0.17 | 0.85 -0.16 0.13 | -0.01 0.28 0.09 | -0.62 0.01 -0.19 |
| K2 | -2.41 0.69 -0.91 | -0.32 0.53 -1.03 | -1.05 0.94 -0.08 | 0.23 0.78 -0.16 | 0.41 -0.08 -0.09 | 0.00 -0.11 0.07 |
| K3 | -0.63 0.63 -1.78 | 0.80 -0.73 -0.56 | -0.05 0.70 0.65 | 0.05 0.03 0.04 | 0.27 -0.31 -0.29 | -0.52 1.01 0.39 |
| K4 | 1.07 1.13 -0.50 | -0.10 1.42 -1.11 | 0.21 0.52 -1.68 | -0.16 -0.50 -0.29 | 0.31 -0.41 2.06 | 0.56 0.64 0.06 |
| K5 | -1.05 1.57 -0.69 | 0.07 -0.59 -0.51 | -1.33 1.57 -0.42 | 0.51 -1.90 0.56 | -0.90 -0.20 -0.20 | -1.20 1.62 -0.68 |

They add this to e, in C/m²:

```
 0.066   0.177   0.075   0.022   0.011   0.021
 0.040   0.136   0.021   0.006  -0.033   0.125
 0.018  -0.005  -0.006  -0.021   0.035  -0.016
```

So the whole tensor is:

```
 0.080   0.161   0.078   0.020   0.004   0.024
 0.042   0.088   0.040   0.003  -0.041   0.114
 0.009  -0.012   0.011  -0.013   0.036  -0.016
```

Its largest entry has a size of 0.16 ± 0.02 C/m². Worked out again, it changes by 0.003 with every frequency raised by 0.60%, as the tests moved the first frozen mode, with its noise added in quadrature; by 0.013 with the Born charges raised by the program's estimate of their error. In quadrature those give 0.014. With the field's response in HSE06 instead it is 0.16 C/m², which the error bar leaves out.

The same shifts lower the elastic constants by ΛᵀΦ⁻¹Λ/V, from a mean of 53.4 GPa for C₁₁, C₂₂ and C₃₃ with the atoms held to 23.6. At zero field, in GPa, they are:

```
22.9  11.2  12.5   0.1  -1.3  -0.6
11.2  21.8  11.1  -0.6   0.1  -0.6
12.5  11.1  26.1   1.3  -2.0  -1.9
 0.1  -0.6   1.3   5.1  -0.7   0.0
-1.3   0.1  -2.0  -0.7   6.5   0.0
-0.6  -0.6  -1.9   0.0   0.0   5.1
```

The response to a stress is d = e C⁻¹, in pC/N:

```
-0.13   7.76  -0.03   4.83   1.06   5.55
-0.71   4.44   1.19  -0.20  -6.04  23.28
 0.90  -1.74   1.11  -2.28   5.87  -2.69
```

Over all directions, the largest longitudinal coefficient, the charge on two faces for a force across them, is 15.8 ± 1.6 pC/N, along (0.54, 0.84, -0.07). Worked out again, it changes by 0.71 with every frequency raised by 0.60%, as the tests moved the first frozen mode, with its noise added in quadrature; by 1.40 with the Born charges raised by the program's estimate of their error. In quadrature those give 1.57. With the field's response in HSE06 instead it is 15.8 pC/N, which the error bar leaves out. The strained cells' mesh, cutoff and step weren't tested, and aren't in these error bars. In Kelvin's form, which doubles the shear constants, the lowest eigenvalue of the elastic constants is 8.7 GPa.

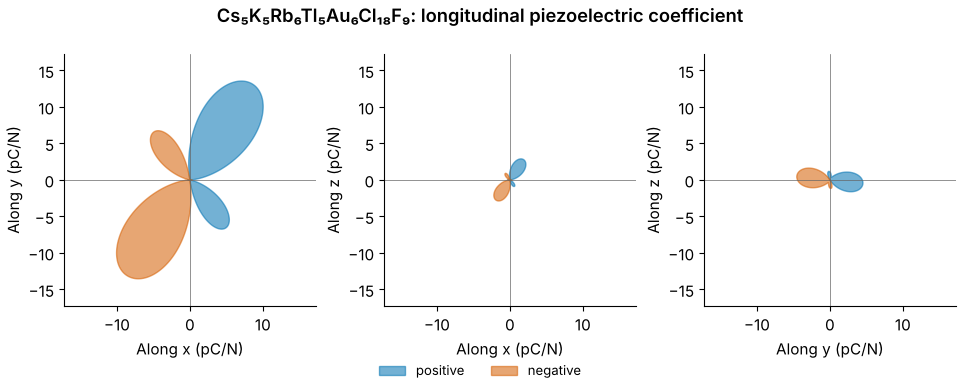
The longitudinal piezoelectric coefficient of ordering F1-176 (P1) in the three Cartesian planes. The distance from the centre is its size along that direction, and the colour its sign. A plane that looks empty has almost none.

## Polarisation

The point group 1 is polar. A polarisation has a meaning only against a non-polar reference, and no centrosymmetric arrangement was found in this cell, so none is given.

## Second harmonics

Third-order perturbation theory in r²SCAN gives the electrons' static second-order susceptibility, half of which is the second-harmonic tensor. In pm/V, with the harmonic's polarisation as rows and the pump's pairs xx, yy, zz, yz, xz and xy as columns, it returned the susceptibility:

```
-2.4017   0.6318  -0.4502   0.2541   0.4177   0.4100
 0.4100   1.8305   0.0505   0.6623   0.2541   0.6318
 0.4177   0.6623  -0.5166   0.0505  -0.4502   0.2541
```

Halved and averaged over the symmetry, that is:

```
-1.201   0.316  -0.225   0.127   0.209   0.205
 0.205   0.915   0.025   0.331   0.127   0.316
 0.209   0.331  -0.258   0.025  -0.225   0.127
```

The largest static second-harmonic coefficient is d₁₁ = -1.20 ± 0.13 pm/V, and the root mean square for a powder is 0.760. That error bar is the program's own bound. These are the limits at long wavelength. The indices' dispersion, which decides whether the phases can be matched, isn't included.

These values belong to single orderings and aren't averaged. A disordered crystal that holds each ordering and its inverse equally has no net piezoelectricity, polarisation or second harmonic.

The error bars are numerical, and rounded up. They leave out the functional's own error, which is usually the larger, and all effects of temperature.

```
Our DFT code, r²SCAN+rVV10, the stress and forces of a strained cell: 54 atoms (P1 at rest), 3×3×3 k-points, 500 eV, 33 s (median of 12 runs) on one NVIDIA GB200 GPU
```

## Limits

All values are at 0 K, for a single domain.
